# Inelastic neutron scattering: YMnCNO3, polymorph S17

The nominal charges in YMnCNO3 are Y +3, Mn +2, C +4, N -3 and O -2.

The phonons here are calculated in the learned interatomic potential that was used for the structure search.

A neutron that creates a phonon loses that phonon's energy, so the scattering at each momentum transfer Q maps the spectrum. For one mode of angular frequency ω and eigenvector e, the strength is |Σ b·exp(−Q·U·Q/2)·(Q·e)/√m|²·(n + 1)·ħ/(2ω). Σ runs over the primitive cell's N atoms, b is the natural element's coherent scattering length in pymatgen's table, U the atom's mean square displacement, m its mass and n the mode's occupation. The dynamical matrix is taken at Q with the atoms' positions in its phases, so e already holds the phase factor through which the atoms interfere. S(Q, E) is the sum of the strengths in an energy bin, averaged over the directions of Q, and divided by N and by the bin's width. Modes under 0.1 THz are left out.

## Polymorph S17

The phonons are the learned potential's, from a supercell of 2688 atoms. In each of 40 shells of Q, 0.25 1/Å thick, 100 vectors were drawn at random. The table gives S(Q, E) in thousandths of fm² per meV and atom, averaged over ranges of Q in 1/Å. Empty rows are skipped. Below the optical modes the scattering comes from few of the vectors, and is the least sure. Warming fills the low modes, but its thermal factor also weakens every one-phonon line, so the warm spectrum can lie under the cold one at high energies.

| Energy (meV) | 20 K, Q 0 to 2 | 20 K, Q 2 to 4 | 20 K, Q 4 to 6 | 20 K, Q 6 to 8 | 20 K, Q 8 to 10 | 300 K, Q 2 to 10 |
| --- | --- | --- | --- | --- | --- | --- |
| 0.0 to 2.6 | 0.6 | 0.9 | 13.8 | 9.7 | 26.1 | 92.5 |
| 2.6 to 5.2 | 0.7 | 8.5 | 16.3 | 33.1 | 49.1 | 120.1 |
| 5.2 to 7.8 | 3.4 | 29.0 | 75.3 | 134.7 | 207.6 | 324.6 |
| 7.8 to 10.4 | 4.5 | 33.8 | 93.1 | 155.3 | 226.1 | 273.4 |
| 10.4 to 13.0 | 4.2 | 31.9 | 78.0 | 138.5 | 198.2 | 195.3 |
| 13.0 to 15.6 | 4.8 | 31.7 | 80.1 | 145.5 | 207.3 | 171.5 |
| 15.6 to 18.2 | 5.1 | 31.6 | 79.6 | 140.5 | 201.6 | 147.9 |
| 18.2 to 20.8 | 5.1 | 31.1 | 76.0 | 130.2 | 188.1 | 129.1 |
| 20.8 to 23.4 | 4.0 | 22.4 | 54.7 | 99.7 | 139.3 | 90.6 |
| 23.4 to 26.0 | 4.8 | 23.1 | 60.1 | 110.2 | 148.2 | 92.7 |
| 26.0 to 28.6 | 3.2 | 18.1 | 44.5 | 81.6 | 114.3 | 67.6 |
| 28.6 to 31.2 | 3.8 | 21.8 | 59.1 | 106.5 | 147.1 | 83.8 |
| 31.2 to 33.9 | 3.8 | 21.2 | 61.7 | 115.5 | 154.7 | 85.1 |
| 33.9 to 36.5 | 3.6 | 18.7 | 58.0 | 105.4 | 140.0 | 76.7 |
| 36.5 to 39.1 | 2.5 | 13.4 | 37.2 | 66.9 | 93.1 | 49.5 |
| 39.1 to 41.7 | 2.4 | 12.3 | 33.8 | 66.0 | 85.1 | 45.3 |
| 41.7 to 44.3 | 2.1 | 13.7 | 33.2 | 62.6 | 85.7 | 42.6 |
| 44.3 to 46.9 | 1.2 | 7.6 | 19.1 | 36.7 | 47.6 | 22.9 |
| 46.9 to 49.5 | 0.7 | 4.6 | 12.2 | 20.3 | 33.0 | 14.8 |
| 49.5 to 52.1 | 2.4 | 13.2 | 38.5 | 69.9 | 98.0 | 48.9 |
| 52.1 to 54.7 | 1.5 | 9.0 | 22.6 | 42.6 | 58.1 | 28.7 |
| 54.7 to 57.3 | 0.9 | 4.9 | 11.4 | 22.3 | 32.9 | 15.1 |
| 57.3 to 59.9 | 0.7 | 3.3 | 9.9 | 15.9 | 23.4 | 11.5 |
| 59.9 to 62.5 | 0.8 | 4.8 | 13.2 | 22.4 | 34.9 | 16.2 |
| 62.5 to 65.1 | 0.5 | 2.4 | 5.9 | 10.7 | 16.5 | 7.4 |
| 65.1 to 67.7 | 0.4 | 2.0 | 5.5 | 10.3 | 14.5 | 6.8 |
| 67.7 to 70.3 | 0.6 | 2.6 | 6.7 | 11.7 | 18.1 | 7.9 |
| 70.3 to 72.9 | 0.4 | 1.5 | 3.8 | 7.8 | 9.9 | 4.9 |
| 72.9 to 75.5 | 0.5 | 2.1 | 5.4 | 10.0 | 15.8 | 7.2 |
| 75.5 to 78.1 | 0.6 | 2.7 | 6.8 | 13.2 | 19.8 | 8.8 |
| 80.7 to 83.3 | 0.3 | 8.6 | 31.6 | 44.4 | 69.6 | 28.6 |
| 83.3 to 85.9 | 0.4 | 7.3 | 27.9 | 41.5 | 62.0 | 25.4 |
| 85.9 to 88.5 | 0.3 | 1.6 | 8.0 | 11.8 | 16.5 | 6.0 |
| 88.5 to 91.1 | 0.3 | 1.2 | 6.1 | 9.6 | 12.5 | 4.6 |
| 91.1 to 93.7 | 0.3 | 1.1 | 5.9 | 9.6 | 12.9 | 5.2 |
| 104.2 to 106.8 | 0.2 | 5.0 | 15.3 | 22.8 | 37.9 | 14.5 |
| 130.2 to 132.8 | 0.2 | 0.7 | 2.3 | 4.4 | 5.6 | 2.3 |
| 132.8 to 135.4 | 0.5 | 1.5 | 5.3 | 9.3 | 11.6 | 4.6 |
| 161.5 to 164.1 | 0.2 | 1.1 | 3.2 | 6.8 | 8.9 | 3.6 |
| 164.1 to 166.7 | 1.2 | 4.9 | 12.7 | 27.5 | 38.5 | 15.7 |
| 169.3 to 171.9 | 0.0 | 0.4 | 0.7 | 1.7 | 2.1 | 0.9 |
| 171.9 to 174.5 | 0.3 | 4.2 | 6.0 | 13.4 | 23.0 | 8.4 |
| 174.5 to 177.1 | 0.0 | 0.1 | 0.1 | 0.4 | 0.4 | 0.2 |
| 187.5 to 190.1 | 0.1 | 1.7 | 2.4 | 5.2 | 8.3 | 3.0 |
| 190.1 to 192.7 | 0.0 | 0.5 | 0.8 | 1.4 | 3.1 | 1.0 |
| 192.7 to 195.3 | 0.2 | 2.3 | 3.2 | 6.5 | 12.1 | 4.4 |
| 252.6 to 255.2 | 0.0 | 0.5 | 0.5 | 0.8 | 2.2 | 0.8 |
| 255.2 to 257.8 | 0.1 | 1.9 | 2.6 | 4.3 | 9.6 | 3.5 |
| 257.8 to 260.4 | 0.1 | 1.2 | 1.5 | 3.1 | 6.3 | 2.3 |
| 260.4 to 263.0 | 0.0 | 1.0 | 1.0 | 1.5 | 4.5 | 1.5 |
| 263.0 to 265.6 | 0.0 | 0.7 | 0.7 | 1.4 | 2.7 | 1.0 |
| 265.6 to 268.2 | 0.0 | 0.3 | 0.3 | 0.3 | 1.0 | 0.4 |
| 268.2 to 270.8 | 0.0 | 0.0 | 0.0 | 0.0 | 0.0 | 0.0 |

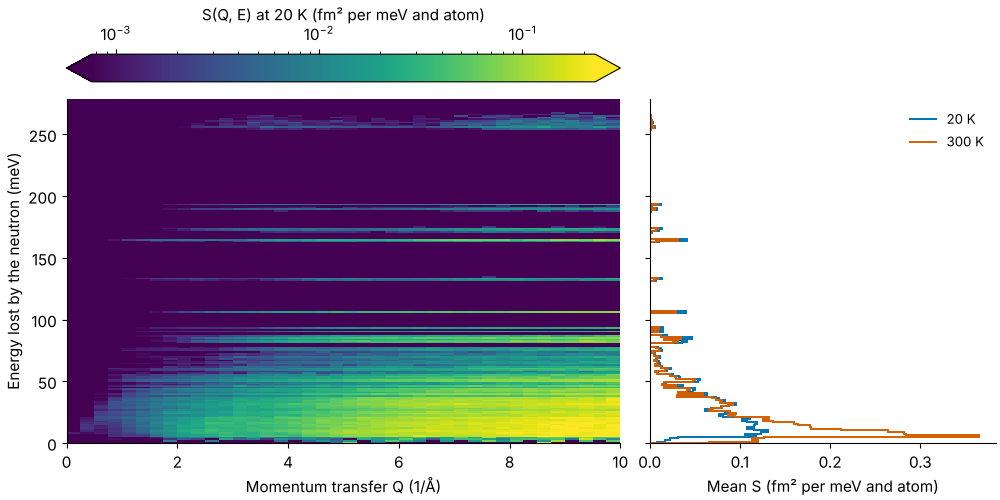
The coherent one-phonon scattering by a powder of S17 at 20 K (left, on a logarithmic scale), and its mean over Q from 2 to 10 1/Å at two temperatures (right). The speckle comes from sampling 100 vectors in each shell of Q.

These are the peaks of the mean spectrum at 20 K. A peak is a bin, 1.30 meV wide, that stands over three combined standard errors above the dip between it and any higher one. The search starts after the first bin that lies wholly above 0.1 THz, and at most the ten highest are listed.

| Energy (meV) | THz | S (fm² per meV and atom) | Standard error of S over ten batches of directions |
| --- | --- | --- | --- |
| 9.8 | 2.36 | 0.1312 | ±0.0017 |
| 16.3 | 3.94 | 0.1188 | ±0.0021 |
| 20.2 | 4.88 | 0.1108 | ±0.0019 |
| 24.1 | 5.82 | 0.0870 | ±0.0018 |
| 31.9 | 7.71 | 0.0961 | ±0.0010 |
| 39.7 | 9.60 | 0.0635 | ±0.0010 |
| 43.6 | 10.55 | 0.0502 | ±0.0012 |
| 51.4 | 12.44 | 0.0559 | ±0.0008 |
| 85.3 | 20.62 | 0.0469 | ±0.0014 |
| 164.7 | 39.83 | 0.0418 | ±0.0014 |

## Limits

As a test, six supercells were drawn from the harmonic phonons' own distribution of displacements, with zero-point motion. This is the rms force that the harmonic constants miss in them, as a share of the whole, at the first of 100, 300 and 600 K where it passes 40%. The test's supercell is smaller than the phonons', and has harmonic constants of its own. A large share need not shift an element's mean frequency much.

| T (K) | All atoms of S17 | C | N | O | Mn | Y |
| --- | --- | --- | --- | --- | --- | --- |
| 600 | 40% | 30% | 40% | 48% | 51% | 37% |

The bars cover the sampling alone. Incoherent scattering, absorption, scattering by several phonons and the modes' widths are left out, as is which Q and E an instrument can reach. In S17 40% of the rms force at 600 K isn't harmonic, so its values at that temperature and above are rough. No separate long-range electric term is added to the phonons, so the splitting of longitudinal from transverse optical modes is missing at Γ and rough near it. The potential has no spins, and magnetic scattering is left out.
